# Local structure and the atoms' vibrations: PoPtO3, polymorph S1

The nominal charges in PoPtO3 are Po +2, Pt +4 and O -2.

The potential here is PET-MAD (pet-mad-s v1.6.0), an open one that learned r²SCAN and covers these elements. It has no spin–orbit coupling, and no bar covers that. Po is given a mass of 208.98, and the heat and damage of radioactive decay are left out.

Total scattering and X-ray absorption fine structure see distances between atoms, blurred by vibration. Neighbours tend to move together, so the blur is less than their separate motions would give. For two atoms joined by the unit vector d, the mean square relative displacement is σ² = d·U₁·d + d·U₂·d − 2⟨(d·u₁)(d·u₂)⟩, where U is an atom's own mean square displacement and the last term is summed over all the phonons with their phases.

## Polymorph S1

The phonons are PET-MAD's, from a supercell of 320 atoms and a mesh of 14×10×6 wave vectors. Distances are those of its static structure, with no thermal expansion.

### Near contacts

Each row is a set of contacts that symmetry makes equal, in the first shell of its two elements. Two elements are listed if their shortest distance is within 1.25 times the larger of their nearest-neighbour distances. A shell ends at the widest gap in their distances that begins within 1.35 times the shortest. σ² is in Å². The last column is the share of the two atoms' separate motion at 300 K that their moving together removes.

| Pair | Length (Å) | In the primitive cell | σ² at 20 K | σ² at 100 K | σ² at 200 K | σ² at 300 K | σ² at 450 K | σ² at 600 K | Correlation |
| --- | --- | --- | --- | --- | --- | --- | --- | --- | --- |
| Pt–O | 1.992 | 1 | 0.0021 | 0.0021 | 0.0023 | 0.0026 | 0.0032 | 0.0039 | 77% |
| Pt–O | 1.993 | 1 | 0.0021 | 0.0021 | 0.0023 | 0.0026 | 0.0032 | 0.0039 | 77% |
| Pt–O | 1.994 | 1 | 0.0021 | 0.0021 | 0.0023 | 0.0026 | 0.0032 | 0.0040 | 76% |
| Pt–O | 1.994 | 1 | 0.0021 | 0.0021 | 0.0023 | 0.0026 | 0.0032 | 0.0039 | 76% |
| Pt–O | 1.994 | 1 | 0.0021 | 0.0021 | 0.0023 | 0.0026 | 0.0032 | 0.0039 | 76% |
| Pt–O | 1.994 | 1 | 0.0021 | 0.0021 | 0.0023 | 0.0026 | 0.0032 | 0.0040 | 77% |
| Pt–O | 1.996 | 1 | 0.0021 | 0.0021 | 0.0023 | 0.0026 | 0.0032 | 0.0040 | 77% |
| Pt–O | 1.996 | 1 | 0.0021 | 0.0021 | 0.0023 | 0.0026 | 0.0032 | 0.0040 | 76% |
| Pt–O | 2.008 | 1 | 0.0022 | 0.0022 | 0.0024 | 0.0027 | 0.0034 | 0.0042 | 77% |
| Pt–O | 2.008 | 1 | 0.0022 | 0.0022 | 0.0024 | 0.0027 | 0.0034 | 0.0042 | 77% |
| Pt–O | 2.008 | 1 | 0.0022 | 0.0022 | 0.0024 | 0.0027 | 0.0034 | 0.0042 | 77% |
| Pt–O | 2.008 | 1 | 0.0022 | 0.0022 | 0.0024 | 0.0027 | 0.0034 | 0.0042 | 77% |
| Pt–O | 2.009 | 1 | 0.0022 | 0.0022 | 0.0024 | 0.0027 | 0.0034 | 0.0042 | 77% |
| Pt–O | 2.009 | 1 | 0.0022 | 0.0022 | 0.0024 | 0.0027 | 0.0034 | 0.0042 | 77% |
| Pt–O | 2.009 | 1 | 0.0022 | 0.0022 | 0.0024 | 0.0027 | 0.0034 | 0.0042 | 77% |
| Pt–O | 2.010 | 1 | 0.0022 | 0.0022 | 0.0024 | 0.0027 | 0.0034 | 0.0043 | 77% |
| Po–O | 2.178 | 1 | 0.0026 | 0.0029 | 0.0036 | 0.0046 | 0.0062 | 0.0079 | 61% |
| Po–O | 2.178 | 1 | 0.0026 | 0.0029 | 0.0036 | 0.0046 | 0.0062 | 0.0079 | 61% |
| Po–O | 2.179 | 1 | 0.0026 | 0.0029 | 0.0036 | 0.0046 | 0.0062 | 0.0080 | 60% |
| Po–O | 2.181 | 1 | 0.0026 | 0.0029 | 0.0037 | 0.0046 | 0.0063 | 0.0081 | 60% |
| Po–O | 2.183 | 1 | 0.0026 | 0.0029 | 0.0037 | 0.0047 | 0.0064 | 0.0081 | 60% |
| Po–O | 2.185 | 1 | 0.0027 | 0.0030 | 0.0037 | 0.0047 | 0.0064 | 0.0082 | 59% |
| Po–O | 2.185 | 1 | 0.0027 | 0.0030 | 0.0037 | 0.0047 | 0.0064 | 0.0082 | 60% |
| Po–O | 2.187 | 1 | 0.0027 | 0.0030 | 0.0037 | 0.0047 | 0.0065 | 0.0083 | 59% |
| Po–O | 2.191 | 1 | 0.0027 | 0.0028 | 0.0032 | 0.0039 | 0.0052 | 0.0067 | 65% |
| Po–O | 2.192 | 1 | 0.0026 | 0.0028 | 0.0032 | 0.0039 | 0.0052 | 0.0066 | 65% |
| Po–O | 2.196 | 1 | 0.0027 | 0.0028 | 0.0033 | 0.0040 | 0.0053 | 0.0068 | 65% |
| Po–O | 2.199 | 1 | 0.0027 | 0.0028 | 0.0033 | 0.0040 | 0.0054 | 0.0068 | 64% |
| Po–O | 2.247 | 1 | 0.0030 | 0.0033 | 0.0042 | 0.0053 | 0.0073 | 0.0094 | 57% |
| Po–O | 2.249 | 1 | 0.0031 | 0.0033 | 0.0042 | 0.0053 | 0.0073 | 0.0094 | 57% |
| Po–O | 2.249 | 1 | 0.0031 | 0.0034 | 0.0042 | 0.0054 | 0.0074 | 0.0096 | 56% |
| Po–O | 2.250 | 1 | 0.0031 | 0.0033 | 0.0042 | 0.0054 | 0.0074 | 0.0095 | 56% |
| Po–O | 2.252 | 1 | 0.0031 | 0.0033 | 0.0042 | 0.0054 | 0.0074 | 0.0095 | 57% |
| Po–O | 2.255 | 1 | 0.0031 | 0.0034 | 0.0042 | 0.0054 | 0.0074 | 0.0095 | 56% |
| Po–O | 2.256 | 1 | 0.0031 | 0.0034 | 0.0042 | 0.0054 | 0.0075 | 0.0096 | 56% |
| Po–O | 2.259 | 1 | 0.0031 | 0.0034 | 0.0043 | 0.0055 | 0.0076 | 0.0098 | 56% |

Where a shell is narrow, a measurement sees its thermal σ² and the static variance of its lengths added together. By kind, and split at any gap of over 0.2 Å, these are:

| Pair | Contacts in the primitive cell | Mean length (Å) | Static variance (Å²) | Thermal σ² at 20 K (Å²) | At 300 K | Range of lengths (Å) | Range of σ² at 300 K |
| --- | --- | --- | --- | --- | --- | --- | --- |
| Pt–O | 16 | 2.001 | 0.0001 | 0.0021 | 0.0026 | 1.992 to 2.010 | 0.0026 to 0.0027 |
| Po–O | 20 | 2.213 | 0.0011 | 0.0028 | 0.0048 | 2.178 to 2.259 | 0.0039 to 0.0055 |

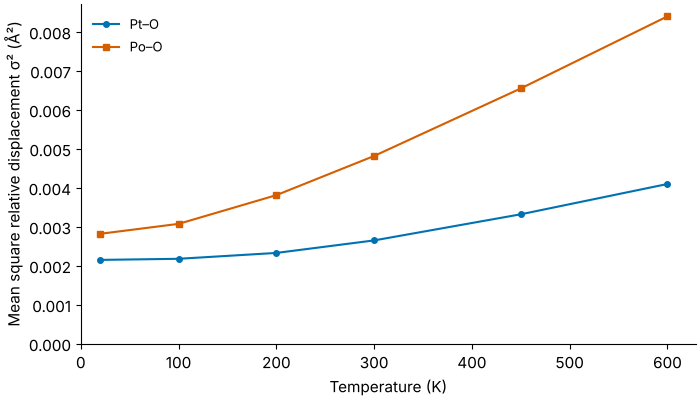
The mean σ² of each kind of near contact in S1. A stiff bond has a small value that rises slowly.

### Pair distribution

Every pair within 13.5 Å adds a Gaussian of variance σ² at its distance. With ρᵢⱼ(r) the pairs of two elements per Å and per atom, each counted from both of its atoms, ρ the atoms per Å³ and w an element's weight, G(r) = Σ wᵢ·wⱼ·ρᵢⱼ(r)/(⟨w⟩²·r) − 4πr·ρ. Here ρ = 1/14.607. For X-rays w is taken as the atomic number. At 300 K, in 1/Å²:

| r (Å) | X-rays |
| --- | --- |
| 1.20 | −1.03 |
| 1.30 | −1.12 |
| 1.40 | −1.20 |
| 1.50 | −1.29 |
| 1.60 | −1.38 |
| 1.70 | −1.46 |
| 1.80 | −1.55 |
| 1.90 | −1.20 |
| 2.00 | 1.09 |
| 2.10 | −0.53 |
| 2.20 | 0.41 |
| 2.30 | −0.88 |
| 2.40 | −1.93 |
| 2.50 | −2.10 |
| 2.60 | −2.15 |
| 2.70 | −2.26 |
| 2.80 | −2.33 |
| 2.90 | −2.36 |
| 3.00 | −1.42 |
| 3.10 | 2.11 |
| 3.20 | 3.42 |
| 3.30 | 7.79 |
| 3.40 | 3.62 |
| 3.50 | −1.10 |
| 3.60 | 0.27 |
| 3.70 | 3.40 |
| 3.80 | 0.44 |
| 3.90 | −1.16 |
| 4.00 | 2.60 |
| 4.10 | 0.49 |
| 4.20 | −2.74 |
| 4.30 | −3.14 |
| 4.40 | −2.96 |
| 4.50 | −2.75 |
| 4.60 | −1.86 |
| 4.70 | 0.15 |
| 4.80 | 0.28 |
| 4.90 | −1.32 |
| 5.00 | −1.41 |
| 5.10 | −0.63 |
| 5.20 | −0.86 |
| 5.30 | −1.42 |
| 5.40 | 2.61 |
| 5.50 | 7.59 |
| 5.60 | 4.91 |
| 5.70 | 3.07 |
| 5.80 | 2.22 |
| 5.90 | −1.30 |
| 6.00 | −1.94 |
| 6.10 | −0.56 |
| 6.20 | 1.84 |
| 6.30 | 3.08 |
| 6.40 | −0.27 |
| 6.50 | −2.22 |
| 6.60 | −2.20 |
| 6.70 | −2.34 |
| 6.80 | −3.51 |
| 6.90 | −3.47 |
| 7.00 | −1.90 |
| 7.10 | 0.08 |
| 7.20 | −0.07 |
| 7.30 | −1.23 |
| 7.40 | −1.07 |
| 7.50 | −1.20 |
| 7.60 | −3.22 |
| 7.70 | −1.68 |
| 7.80 | 3.29 |
| 7.90 | 2.52 |
| 8.00 | −1.30 |

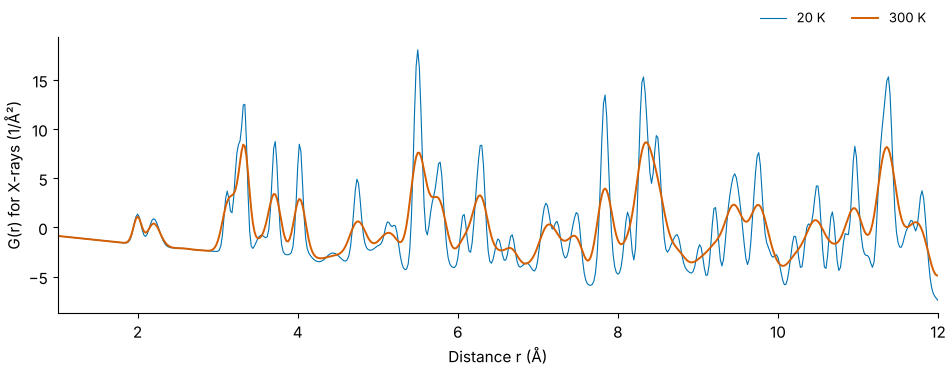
The reduced pair distribution function of S1 at 20 and 300 K, weighted for X-rays. The peaks' widths come from harmonic vibration alone, with no instrument's blur.

### Kinetic energies and isotopes

An atom's kinetic energy K is half of its share of every mode's energy, and its mean force constant is its mass times its mean square angular frequency. K exceeds the classical 3kT/2 by an amount that, when hot, goes as the force constant over the mass, so among one element's sites the stiffest draws the heavy isotopes most. Modes too soft to count elsewhere are given their classical energy here. For a nominal isotope one unit heavier than the element's mean mass m, whether or not it has one, ln β = (K/kT − 3/2)/(m + 1), to first order in the mass. For the first site below at 300 K that is (55.576/25.852 − 1.5)/(16.00 + 1) = 38.22×10⁻³. Between two phases at equilibrium the difference of their 1000 ln β is the vibrational part of the fractionation, per thousand. In the heaviest elements the nucleus's size matters more.

| Element | Atoms | Nearest neighbour (Å) | K at 20 K (meV) | K at 300 K | K at 600 K | Force constant (N/m) | 1000 ln β at 300 K | At 600 K |
| --- | --- | --- | --- | --- | --- | --- | --- | --- |
| O | 1 | 2.008 | 45.262 | 55.576 | 86.570 | 235 | 38.22 | 10.26 |
| O | 1 | 2.008 | 45.073 | 55.448 | 86.497 | 233 | 37.93 | 10.17 |
| O | 1 | 2.008 | 45.251 | 55.559 | 86.559 | 234 | 38.19 | 10.24 |
| O | 1 | 2.009 | 45.208 | 55.531 | 86.543 | 234 | 38.12 | 10.22 |
| O | 1 | 1.994 | 36.487 | 51.259 | 84.252 | 174 | 28.40 | 7.62 |
| O | 1 | 1.996 | 36.436 | 51.183 | 84.204 | 173 | 28.23 | 7.56 |
| O | 1 | 1.994 | 36.586 | 51.301 | 84.275 | 175 | 28.50 | 7.64 |
| O | 1 | 1.993 | 36.545 | 51.305 | 84.278 | 175 | 28.51 | 7.65 |
| O | 1 | 1.994 | 36.514 | 51.259 | 84.250 | 174 | 28.40 | 7.62 |
| O | 1 | 1.992 | 36.442 | 51.246 | 84.245 | 174 | 28.37 | 7.61 |
| O | 1 | 1.996 | 36.420 | 51.212 | 84.224 | 174 | 28.29 | 7.59 |
| O | 1 | 1.994 | 36.517 | 51.253 | 84.247 | 174 | 28.39 | 7.61 |
| Pt | 1 | 1.993 | 13.469 | 41.228 | 78.836 | 402 | 0.48 | 0.13 |
| Pt | 1 | 1.994 | 13.473 | 41.225 | 78.835 | 402 | 0.48 | 0.13 |
| Pt | 1 | 1.992 | 13.458 | 41.220 | 78.832 | 401 | 0.48 | 0.13 |
| Pt | 1 | 1.994 | 13.490 | 41.229 | 78.837 | 403 | 0.48 | 0.13 |
| Po | 1 | 2.179 | 11.301 | 40.131 | 78.243 | 229 | not calculated | not calculated |
| Po | 1 | 2.178 | 11.329 | 40.142 | 78.249 | 231 | not calculated | not calculated |
| Po | 1 | 2.181 | 11.275 | 40.128 | 78.242 | 229 | not calculated | not calculated |
| Po | 1 | 2.178 | 11.375 | 40.151 | 78.254 | 233 | not calculated | not calculated |

## Limits

The motion is harmonic, so the peaks are symmetric. These values have no error bar of their own. As relaxed in the potential, S1 has only the symmetry P1 within the tolerance used, so tensors' entries that DFT's Pnma forbids, and small differences between its equal sites, shouldn't be trusted. This potential isn't exactly invariant under rotation, so that need not be a real distortion. No separate long-range electric term is added to the phonons, so the splitting of longitudinal from transverse optical modes is missing at Γ and rough near it. No neutron scattering length is tabulated for Po in pymatgen, so no G(r) is given for neutrons.
